# Inelastic neutron scattering: VBSO3, polymorph S2

The nominal charges in VBSO3 are V +5, B +3, S -2 and O -2.

The phonons here are calculated in the learned interatomic potential that was used for the structure search.

A neutron that creates a phonon loses that phonon's energy, so the scattering at each momentum transfer Q maps the spectrum. For one mode of angular frequency ω and eigenvector e, the strength is |Σ b·exp(−Q·U·Q/2)·(Q·e)/√m|²·(n + 1)·ħ/(2ω). Σ runs over the primitive cell's N atoms, b is the natural element's coherent scattering length in pymatgen's table, U the atom's mean square displacement, m its mass and n the mode's occupation. The dynamical matrix is taken at Q with the atoms' positions in its phases, so e already holds the phase factor through which the atoms interfere. S(Q, E) is the sum of the strengths in an energy bin, averaged over the directions of Q, and divided by N and by the bin's width. Modes under 0.1 THz are left out.

## Polymorph S2

The phonons are the learned potential's, from a supercell of 3120 atoms. In each of 40 shells of Q, 0.25 1/Å thick, 100 vectors were drawn at random. The table gives S(Q, E) in thousandths of fm² per meV and atom, averaged over ranges of Q in 1/Å. Empty rows are skipped. Below the optical modes the scattering comes from few of the vectors, and is the least sure. Warming fills the low modes, but its thermal factor also weakens every one-phonon line, so the warm spectrum can lie under the cold one at high energies.

| Energy (meV) | 20 K, Q 0 to 2 | 20 K, Q 2 to 4 | 20 K, Q 4 to 6 | 20 K, Q 6 to 8 | 20 K, Q 8 to 10 | 300 K, Q 2 to 10 |
| --- | --- | --- | --- | --- | --- | --- |
| 0.0 to 2.6 | 0.2 | 0.3 | 1.3 | 4.1 | 2.9 | 16.1 |
| 2.6 to 5.2 | 0.3 | 2.6 | 11.7 | 17.8 | 24.6 | 75.4 |
| 5.2 to 7.8 | 0.5 | 5.4 | 14.2 | 19.3 | 36.4 | 62.7 |
| 7.8 to 10.5 | 1.0 | 7.6 | 26.4 | 41.9 | 53.1 | 77.3 |
| 10.5 to 13.1 | 2.8 | 19.7 | 52.9 | 85.7 | 123.4 | 122.3 |
| 13.1 to 15.7 | 3.2 | 21.3 | 58.7 | 102.7 | 139.1 | 120.9 |
| 15.7 to 18.3 | 1.6 | 14.5 | 42.0 | 69.2 | 102.5 | 82.6 |
| 18.3 to 20.9 | 1.6 | 15.0 | 41.5 | 70.4 | 103.5 | 76.8 |
| 20.9 to 23.5 | 1.6 | 12.2 | 35.0 | 60.9 | 87.1 | 61.6 |
| 23.5 to 26.1 | 1.2 | 7.8 | 22.3 | 39.1 | 58.9 | 37.9 |
| 26.1 to 28.8 | 1.4 | 9.1 | 27.0 | 42.8 | 66.7 | 41.5 |
| 28.8 to 31.4 | 1.7 | 11.1 | 30.0 | 54.3 | 77.0 | 46.8 |
| 31.4 to 34.0 | 1.4 | 8.8 | 23.7 | 41.0 | 58.0 | 34.3 |
| 34.0 to 36.6 | 1.3 | 8.5 | 23.4 | 38.9 | 56.6 | 32.1 |
| 36.6 to 39.2 | 1.1 | 6.7 | 17.7 | 30.6 | 51.9 | 25.7 |
| 39.2 to 41.8 | 1.0 | 5.9 | 18.7 | 31.8 | 44.4 | 24.0 |
| 41.8 to 44.4 | 0.5 | 3.2 | 8.5 | 13.7 | 21.5 | 11.0 |
| 44.4 to 47.1 | 0.9 | 5.6 | 13.5 | 26.9 | 36.9 | 19.5 |
| 47.1 to 49.7 | 1.4 | 7.2 | 19.5 | 37.0 | 48.8 | 26.5 |
| 49.7 to 52.3 | 0.7 | 4.7 | 13.0 | 22.3 | 32.9 | 16.7 |
| 52.3 to 54.9 | 0.6 | 3.1 | 8.7 | 15.6 | 25.8 | 11.8 |
| 54.9 to 57.5 | 0.8 | 4.4 | 12.0 | 19.6 | 32.3 | 15.2 |
| 57.5 to 60.1 | 1.0 | 4.3 | 12.2 | 21.0 | 32.5 | 15.8 |
| 60.1 to 62.7 | 0.8 | 3.1 | 9.3 | 16.5 | 24.7 | 11.7 |
| 62.7 to 65.4 | 0.6 | 2.7 | 8.5 | 12.9 | 21.6 | 9.9 |
| 65.4 to 68.0 | 0.0 | 0.0 | 0.2 | 0.2 | 0.3 | 0.2 |
| 68.0 to 70.6 | 0.3 | 1.6 | 6.7 | 10.7 | 16.9 | 7.8 |
| 70.6 to 73.2 | 1.0 | 4.6 | 22.7 | 32.7 | 52.1 | 23.5 |
| 73.2 to 75.8 | 0.3 | 0.9 | 6.3 | 7.1 | 11.8 | 5.5 |
| 75.8 to 78.4 | 0.1 | 0.3 | 1.1 | 1.5 | 3.0 | 1.1 |
| 78.4 to 81.0 | 0.1 | 0.8 | 3.5 | 6.1 | 9.9 | 4.2 |
| 81.0 to 83.7 | 0.5 | 2.3 | 10.2 | 14.6 | 24.6 | 10.8 |
| 83.7 to 86.3 | 0.1 | 0.6 | 1.9 | 3.1 | 5.9 | 2.4 |
| 86.3 to 88.9 | 0.1 | 4.5 | 12.8 | 22.4 | 34.5 | 15.2 |
| 88.9 to 91.5 | 0.2 | 4.3 | 10.8 | 20.2 | 28.3 | 13.0 |
| 91.5 to 94.1 | 0.0 | 1.1 | 3.9 | 5.5 | 8.0 | 3.7 |
| 102.0 to 104.6 | 0.0 | 0.1 | 0.9 | 1.2 | 2.3 | 1.0 |
| 104.6 to 107.2 | 0.6 | 1.7 | 10.0 | 16.0 | 23.3 | 10.7 |
| 107.2 to 109.8 | 0.1 | 0.4 | 1.6 | 3.0 | 4.1 | 1.9 |
| 109.8 to 112.4 | 0.5 | 2.6 | 6.9 | 12.7 | 18.8 | 8.3 |
| 112.4 to 115.0 | 0.0 | 0.3 | 0.9 | 1.3 | 2.8 | 1.1 |
| 117.6 to 120.3 | 0.1 | 0.4 | 1.0 | 2.1 | 2.6 | 1.3 |
| 120.3 to 122.9 | 0.6 | 2.2 | 5.9 | 11.7 | 15.9 | 7.4 |
| 122.9 to 125.5 | 0.2 | 0.6 | 1.7 | 3.1 | 4.6 | 2.1 |
| 125.5 to 128.1 | 0.0 | 0.1 | 0.5 | 0.8 | 1.9 | 0.7 |
| 146.4 to 149.0 | 0.1 | 0.6 | 0.9 | 2.1 | 3.1 | 1.4 |
| 149.0 to 151.6 | 0.4 | 4.0 | 6.1 | 14.5 | 20.5 | 9.4 |
| 151.6 to 154.2 | 0.2 | 1.9 | 2.5 | 5.6 | 9.7 | 4.2 |
| 154.2 to 156.9 | 0.1 | 1.2 | 1.4 | 4.1 | 5.0 | 2.5 |
| 156.9 to 159.5 | 0.1 | 0.8 | 1.0 | 3.4 | 3.6 | 1.9 |
| 159.5 to 162.1 | 0.1 | 0.9 | 0.9 | 2.9 | 4.0 | 1.8 |
| 167.3 to 169.9 | 0.4 | 4.6 | 5.4 | 14.6 | 21.4 | 9.1 |
| 169.9 to 172.5 | 0.2 | 2.7 | 3.5 | 7.6 | 12.2 | 5.3 |
| 172.5 to 175.1 | 0.2 | 1.8 | 1.9 | 4.8 | 7.7 | 3.3 |
| 175.1 to 177.8 | 0.0 | 0.1 | 0.1 | 0.5 | 0.8 | 0.3 |

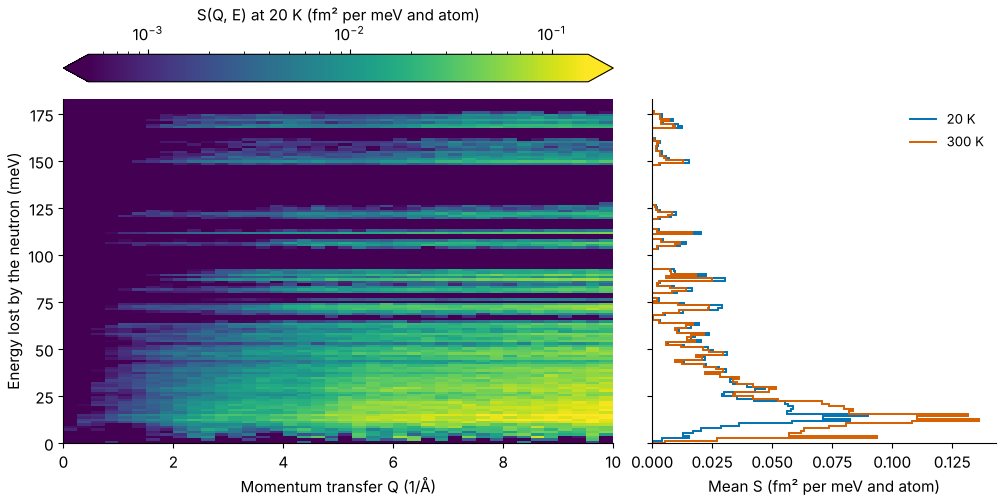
The coherent one-phonon scattering by a powder of S2 at 20 K (left, on a logarithmic scale), and its mean over Q from 2 to 10 1/Å at two temperatures (right). The speckle comes from sampling 100 vectors in each shell of Q.

These are the peaks of the mean spectrum at 20 K. A peak is a bin, 1.31 meV wide, that stands over three combined standard errors above the dip between it and any higher one. The search starts after the first bin that lies wholly above 0.1 THz, and at most the ten highest are listed.

| Energy (meV) | THz | S (fm² per meV and atom) | Standard error of S over ten batches of directions |
| --- | --- | --- | --- |
| 12.4 | 3.00 | 0.0826 | ±0.0023 |
| 15.0 | 3.63 | 0.0899 | ±0.0017 |
| 29.4 | 7.11 | 0.0468 | ±0.0010 |
| 38.6 | 9.32 | 0.0309 | ±0.0004 |
| 47.7 | 11.54 | 0.0311 | ±0.0010 |
| 58.2 | 14.06 | 0.0237 | ±0.0007 |
| 72.5 | 17.54 | 0.0289 | ±0.0008 |
| 86.9 | 21.02 | 0.0302 | ±0.0005 |
| 89.5 | 21.65 | 0.0223 | ±0.0008 |
| 111.8 | 27.02 | 0.0205 | ±0.0006 |

## Limits

The bars cover the sampling alone. Incoherent scattering, absorption, scattering by several phonons and the modes' widths are left out, as is which Q and E an instrument can reach. No separate long-range electric term is added to the phonons, so the splitting of longitudinal from transverse optical modes is missing at Γ and rough near it. Neutrons are strongly absorbed by natural B, and that absorption is left out. The potential has no spins, and magnetic scattering is left out.
